# The melt: density, structure, diffusion, conductivity and viscosity: Nb2V6SnO21, polymorph S2389

The nominal charges in Nb2V6SnO21 are Nb +5, V +5, Sn +2 and O -2.

Classical molecular dynamics of the melt in a learned interatomic potential, with diffusion from mean squared displacements and viscosity from the Green–Kubo relation. A melt has no memory of a polymorph, so this holds for the composition. The box holds 480 atoms for 82 ps, so the melt cannot part into two liquids or lose a gas as a real one might, and diffusion in so small a box is somewhat too slow. The nuclei are classical, and the potential has no explicit electrons.

A box of 480 atoms was melted at 2200 K and drawn out into a cube. Copies were run at 1.05, 1.2 and 1.35 times 1600 K, from which a slab of polymorph S2389 showed signs of melting beside its melt in the runs on the crystal. The melting point may lie well below that. Each settled for 12 ps and was measured for 20 ps at zero pressure, and then ran for 50 ps at its mean volume with a weak thermostat. The time step was 2 fs.

A run is left out if it swelled to over 2.5 times the volume of the crystal at rest, as when something boils off, or if its volume drifted steadily by over 6% from the first three tenths of the measured stretch to the last three. So is any run hotter than one that swelled.

| T (K) | Volume over the crystal's | Drift (%) | Kept |
| --- | --- | --- | --- |
| 1680 | 1.29 ± 0.02 | 2.2 | yes |
| 1920 | 1.35 ± 0.02 | -2.5 | yes |
| 2160 | 1.33 ± 0.02 | -0.3 | yes |

## Density and heat capacity

The enthalpy is measured from the crystal at rest, whose volume is 13.61 Å³ per atom. Errors are from five blocks, and are doubled, since a melt's blocks are correlated. The density is 1.66054 × 31.538/V, where 31.538 is the mean atomic mass.

| T set (K) | T found (K) | Enthalpy (meV/atom) | V (Å³/atom) | Density (g/cm³) |
| --- | --- | --- | --- | --- |
| 1680 | 1659 | 567.0 ± 8.4 | 17.60 ± 0.22 | 2.975 ± 0.036 |
| 1920 | 1934 | 658.6 ± 14.1 | 18.35 ± 0.23 | 2.854 ± 0.036 |
| 2160 | 2143 | 723.1 ± 13.8 | 18.12 ± 0.30 | 2.890 ± 0.047 |

A melt that is still settling, or boiling, shows a drift. These are successive tenths of each measured stretch, as the enthalpy and V.

| Tenth | 1680 K | 1920 K | 2160 K |
| --- | --- | --- | --- |
| 1 | 557.2, 17.30 | 649.0, 18.65 | 730.0, 17.79 |
| 2 | 567.7, 17.60 | 653.2, 18.69 | 729.6, 17.84 |
| 3 | 566.4, 17.80 | 645.4, 18.37 | 757.2, 18.01 |
| 4 | 581.1, 17.66 | 651.2, 18.02 | 736.9, 19.03 |
| 5 | 576.6, 17.23 | 672.7, 18.32 | 719.9, 18.56 |
| 6 | 575.8, 17.40 | 676.3, 18.65 | 709.9, 18.23 |
| 7 | 557.8, 17.18 | 672.9, 18.51 | 706.4, 18.25 |
| 8 | 548.4, 17.99 | 680.1, 18.29 | 710.9, 17.89 |
| 9 | 551.5, 17.81 | 650.8, 17.96 | 710.7, 17.76 |
| 10 | 587.6, 18.06 | 634.5, 18.06 | 719.6, 17.83 |

A straight line's slope is Σ (T − T̄) y / Σ (T − T̄)², with the temperatures found, and its error is from the points' errors or their scatter, whichever is larger. With y = ln V the expansion is 7.61/117854 = 65 ± 60 × 10⁻⁶/K, and with y the enthalpy the heat capacity is 38082/117854 = 0.3231 meV/K per atom, or 3.75 ± 0.38 k.

## Structure

g(r) is the density of one element's atoms at a distance r from another's, over their mean density. It was gathered in steps of 0.05 Å, and is printed in steps of 0.1 Å from the first that isn't empty.

At 1680 K:

| r (Å) | O–O | O–V | O–Nb | O–Sn | V–V | V–Nb | V–Sn | Nb–Nb | Nb–Sn | Sn–Sn |
| --- | --- | --- | --- | --- | --- | --- | --- | --- | --- | --- |
| 1.45 | 0 | 0.20 | 0 | 0 | 0 | 0 | 0 | 0 | 0 | 0 |
| 1.55 | 0 | 3.36 | 0.03 | 0 | 0 | 0 | 0 | 0 | 0 | 0 |
| 1.65 | 0 | 6.76 | 0.99 | 0 | 0 | 0 | 0 | 0 | 0 | 0 |
| 1.75 | 0 | 7.31 | 4.14 | 0.07 | 0 | 0 | 0 | 0 | 0 | 0 |
| 1.85 | 0 | 4.82 | 6.90 | 0.89 | 0 | 0 | 0 | 0 | 0 | 0 |
| 1.95 | 0 | 2.39 | 5.98 | 2.63 | 0 | 0 | 0 | 0 | 0 | 0 |
| 2.05 | 0.01 | 1.03 | 3.71 | 3.10 | 0 | 0 | 0 | 0 | 0 | 0 |
| 2.15 | 0.04 | 0.44 | 2.10 | 2.59 | 0 | 0 | 0 | 0 | 0 | 0 |
| 2.25 | 0.17 | 0.23 | 1.14 | 1.91 | 0 | 0 | 0 | 0 | 0 | 0 |
| 2.35 | 0.46 | 0.14 | 0.68 | 1.38 | 0 | 0 | 0 | 0 | 0 | 0 |
| 2.45 | 0.95 | 0.11 | 0.41 | 1.01 | 0.01 | 0 | 0 | 0 | 0 | 0 |
| 2.55 | 1.67 | 0.11 | 0.29 | 0.80 | 0.03 | 0 | 0 | 0 | 0 | 0 |
| 2.65 | 2.24 | 0.11 | 0.24 | 0.74 | 0.09 | 0.02 | 0 | 0 | 0 | 0 |
| 2.75 | 2.56 | 0.14 | 0.19 | 0.61 | 0.27 | 0.11 | 0.04 | 0.03 | 0.01 | 0 |
| 2.85 | 2.43 | 0.18 | 0.19 | 0.63 | 0.37 | 0.29 | 0.19 | 0.04 | 0 | 0 |
| 2.95 | 2.13 | 0.24 | 0.21 | 0.62 | 0.63 | 0.53 | 0.37 | 0.30 | 0.10 | 0.05 |
| 3.05 | 1.70 | 0.33 | 0.21 | 0.60 | 1.07 | 0.73 | 0.59 | 0.43 | 0.21 | 0.09 |
| 3.15 | 1.33 | 0.42 | 0.27 | 0.59 | 1.49 | 1.00 | 0.84 | 0.92 | 0.40 | 0.13 |
| 3.25 | 1.05 | 0.53 | 0.36 | 0.63 | 2.04 | 1.49 | 1.36 | 0.87 | 0.78 | 0.36 |
| 3.35 | 0.86 | 0.65 | 0.46 | 0.62 | 2.17 | 2.10 | 1.66 | 1.36 | 1.13 | 0.30 |
| 3.45 | 0.76 | 0.77 | 0.58 | 0.74 | 2.19 | 2.69 | 2.18 | 1.76 | 1.76 | 0.81 |
| 3.55 | 0.71 | 0.88 | 0.70 | 0.76 | 1.71 | 3.08 | 2.34 | 2.44 | 2.08 | 0.76 |
| 3.65 | 0.68 | 0.97 | 0.79 | 0.79 | 1.05 | 2.81 | 2.30 | 3.36 | 2.68 | 0.66 |
| 3.75 | 0.68 | 1.05 | 0.93 | 0.87 | 0.60 | 1.96 | 2.01 | 3.12 | 2.69 | 0.71 |
| 3.85 | 0.69 | 1.14 | 1.08 | 0.90 | 0.46 | 1.15 | 1.71 | 2.70 | 2.43 | 1.05 |
| 3.95 | 0.71 | 1.25 | 1.17 | 0.96 | 0.44 | 0.76 | 1.37 | 1.48 | 1.69 | 0.75 |
| 4.05 | 0.71 | 1.33 | 1.27 | 1.04 | 0.49 | 0.56 | 1.19 | 0.82 | 1.24 | 0.66 |
| 4.15 | 0.72 | 1.38 | 1.37 | 1.06 | 0.63 | 0.53 | 1.03 | 0.51 | 0.97 | 0.51 |
| 4.25 | 0.73 | 1.43 | 1.47 | 1.16 | 0.71 | 0.55 | 1.01 | 0.51 | 0.96 | 0.79 |
| 4.35 | 0.77 | 1.43 | 1.52 | 1.23 | 0.76 | 0.54 | 0.89 | 0.54 | 0.83 | 0.51 |
| 4.45 | 0.82 | 1.38 | 1.56 | 1.27 | 0.86 | 0.65 | 0.91 | 0.53 | 0.70 | 0.62 |
| 4.55 | 0.86 | 1.28 | 1.52 | 1.28 | 0.88 | 0.69 | 0.89 | 0.48 | 0.69 | 0.65 |
| 4.65 | 0.93 | 1.20 | 1.48 | 1.38 | 1.00 | 0.77 | 0.90 | 0.57 | 0.56 | 0.89 |
| 4.75 | 0.99 | 1.07 | 1.39 | 1.32 | 0.99 | 0.83 | 0.91 | 0.53 | 0.66 | 0.89 |
| 4.85 | 1.05 | 0.97 | 1.20 | 1.26 | 1.04 | 0.91 | 0.86 | 0.79 | 0.75 | 0.70 |
| 4.95 | 1.13 | 0.89 | 1.06 | 1.20 | 1.09 | 0.95 | 0.93 | 0.84 | 0.78 | 0.87 |
| 5.05 | 1.17 | 0.84 | 0.95 | 1.10 | 1.14 | 0.98 | 1.00 | 0.85 | 0.78 | 0.95 |
| 5.15 | 1.21 | 0.82 | 0.87 | 1.03 | 1.15 | 1.01 | 1.00 | 0.95 | 0.78 | 0.63 |
| 5.25 | 1.24 | 0.81 | 0.83 | 0.98 | 1.14 | 1.01 | 1.01 | 1.18 | 0.77 | 0.73 |
| 5.35 | 1.22 | 0.84 | 0.78 | 0.94 | 1.10 | 1.07 | 1.02 | 1.07 | 0.85 | 0.98 |
| 5.45 | 1.21 | 0.85 | 0.78 | 0.92 | 1.13 | 1.07 | 1.04 | 1.16 | 0.82 | 0.86 |
| 5.55 | 1.18 | 0.86 | 0.78 | 0.89 | 1.12 | 1.11 | 1.07 | 1.22 | 0.92 | 1.20 |
| 5.65 | 1.14 | 0.90 | 0.80 | 0.87 | 1.11 | 1.09 | 1.04 | 1.22 | 1.01 | 1.08 |
| 5.75 | 1.08 | 0.91 | 0.82 | 0.87 | 1.09 | 1.13 | 1.02 | 1.10 | 1.04 | 1.00 |
| 5.85 | 1.03 | 0.95 | 0.84 | 0.88 | 1.10 | 1.08 | 1.06 | 1.23 | 1.01 | 1.03 |
| 5.95 | 0.98 | 0.97 | 0.86 | 0.88 | 1.07 | 1.10 | 1.09 | 1.18 | 0.98 | 0.94 |

At 1920 K:

| r (Å) | O–O | O–V | O–Nb | O–Sn | V–V | V–Nb | V–Sn | Nb–Nb | Nb–Sn | Sn–Sn |
| --- | --- | --- | --- | --- | --- | --- | --- | --- | --- | --- |
| 1.45 | 0 | 0.27 | 0 | 0 | 0 | 0 | 0 | 0 | 0 | 0 |
| 1.55 | 0 | 3.55 | 0.05 | 0 | 0 | 0 | 0 | 0 | 0 | 0 |
| 1.65 | 0 | 7.11 | 1.23 | 0 | 0 | 0 | 0 | 0 | 0 | 0 |
| 1.75 | 0 | 7.06 | 4.65 | 0.13 | 0 | 0 | 0 | 0 | 0 | 0 |
| 1.85 | 0 | 4.91 | 6.71 | 0.97 | 0 | 0 | 0 | 0 | 0 | 0 |
| 1.95 | 0 | 2.55 | 5.79 | 2.33 | 0 | 0 | 0 | 0 | 0 | 0 |
| 2.05 | 0.01 | 1.14 | 3.69 | 2.90 | 0 | 0 | 0 | 0 | 0 | 0 |
| 2.15 | 0.06 | 0.52 | 2.05 | 2.51 | 0 | 0 | 0 | 0 | 0 | 0 |
| 2.25 | 0.21 | 0.29 | 1.19 | 1.99 | 0 | 0 | 0 | 0 | 0 | 0 |
| 2.35 | 0.53 | 0.19 | 0.71 | 1.40 | 0 | 0 | 0 | 0 | 0 | 0 |
| 2.45 | 1.04 | 0.15 | 0.45 | 1.15 | 0.02 | 0 | 0 | 0 | 0 | 0 |
| 2.55 | 1.67 | 0.14 | 0.32 | 0.93 | 0.04 | 0 | 0.01 | 0 | 0 | 0 |
| 2.65 | 2.18 | 0.13 | 0.24 | 0.81 | 0.17 | 0.04 | 0.02 | 0.03 | 0 | 0 |
| 2.75 | 2.41 | 0.15 | 0.23 | 0.68 | 0.32 | 0.14 | 0.10 | 0.06 | 0 | 0 |
| 2.85 | 2.38 | 0.19 | 0.21 | 0.69 | 0.53 | 0.41 | 0.22 | 0.09 | 0.03 | 0 |
| 2.95 | 2.09 | 0.25 | 0.21 | 0.62 | 0.73 | 0.59 | 0.44 | 0.45 | 0.19 | 0 |
| 3.05 | 1.71 | 0.33 | 0.29 | 0.59 | 1.07 | 0.84 | 0.71 | 0.59 | 0.35 | 0.09 |
| 3.15 | 1.38 | 0.41 | 0.33 | 0.59 | 1.49 | 1.24 | 1.02 | 0.99 | 0.61 | 0.44 |
| 3.25 | 1.11 | 0.53 | 0.39 | 0.65 | 1.93 | 1.56 | 1.36 | 0.99 | 0.96 | 0.33 |
| 3.35 | 0.92 | 0.64 | 0.46 | 0.70 | 2.21 | 2.08 | 1.72 | 1.31 | 1.11 | 0.78 |
| 3.45 | 0.80 | 0.72 | 0.59 | 0.76 | 2.08 | 2.61 | 1.92 | 1.88 | 1.75 | 0.62 |
| 3.55 | 0.73 | 0.85 | 0.67 | 0.75 | 1.70 | 2.85 | 2.31 | 2.40 | 1.96 | 0.90 |
| 3.65 | 0.71 | 0.95 | 0.81 | 0.79 | 1.12 | 2.62 | 2.13 | 2.94 | 2.34 | 0.79 |
| 3.75 | 0.69 | 1.05 | 0.93 | 0.84 | 0.65 | 1.80 | 2.05 | 3.06 | 2.31 | 1.00 |
| 3.85 | 0.68 | 1.13 | 1.05 | 0.87 | 0.52 | 1.15 | 1.59 | 2.40 | 2.06 | 1.01 |
| 3.95 | 0.68 | 1.22 | 1.18 | 0.92 | 0.48 | 0.75 | 1.36 | 1.67 | 1.78 | 1.10 |
| 4.05 | 0.71 | 1.29 | 1.28 | 1.02 | 0.50 | 0.63 | 1.19 | 0.78 | 1.27 | 1.10 |
| 4.15 | 0.72 | 1.33 | 1.36 | 1.07 | 0.56 | 0.53 | 1.04 | 0.67 | 0.95 | 1.10 |
| 4.25 | 0.75 | 1.41 | 1.42 | 1.10 | 0.63 | 0.53 | 1.00 | 0.62 | 0.85 | 0.68 |
| 4.35 | 0.76 | 1.39 | 1.46 | 1.19 | 0.69 | 0.62 | 0.93 | 0.35 | 0.71 | 0.90 |
| 4.45 | 0.80 | 1.36 | 1.51 | 1.22 | 0.82 | 0.61 | 0.88 | 0.50 | 0.79 | 0.75 |
| 4.55 | 0.86 | 1.29 | 1.47 | 1.32 | 0.88 | 0.73 | 0.87 | 0.53 | 0.75 | 0.87 |
| 4.65 | 0.93 | 1.21 | 1.42 | 1.32 | 0.93 | 0.83 | 0.83 | 0.59 | 0.72 | 0.98 |
| 4.75 | 0.98 | 1.09 | 1.33 | 1.30 | 0.98 | 0.84 | 0.84 | 0.57 | 0.80 | 0.91 |
| 4.85 | 1.05 | 0.98 | 1.20 | 1.24 | 1.04 | 0.89 | 0.89 | 0.76 | 0.71 | 0.80 |
| 4.95 | 1.12 | 0.92 | 1.10 | 1.15 | 1.09 | 0.93 | 0.86 | 0.72 | 0.78 | 0.99 |
| 5.05 | 1.15 | 0.88 | 0.98 | 1.10 | 1.06 | 1.00 | 0.93 | 0.82 | 0.83 | 0.98 |
| 5.15 | 1.20 | 0.83 | 0.90 | 1.06 | 1.10 | 1.06 | 0.95 | 0.93 | 0.81 | 0.97 |
| 5.25 | 1.20 | 0.81 | 0.83 | 1.01 | 1.10 | 1.10 | 0.93 | 0.89 | 0.88 | 1.29 |
| 5.35 | 1.21 | 0.83 | 0.80 | 0.92 | 1.12 | 1.07 | 0.96 | 0.94 | 0.96 | 0.87 |
| 5.45 | 1.20 | 0.84 | 0.80 | 0.95 | 1.14 | 1.05 | 0.98 | 0.96 | 0.93 | 1.21 |
| 5.55 | 1.17 | 0.85 | 0.78 | 0.92 | 1.14 | 1.10 | 0.93 | 0.99 | 0.93 | 0.94 |
| 5.65 | 1.13 | 0.88 | 0.81 | 0.87 | 1.11 | 1.10 | 1.06 | 0.97 | 1.02 | 1.00 |
| 5.75 | 1.09 | 0.90 | 0.84 | 0.91 | 1.08 | 1.16 | 1.01 | 1.04 | 1.02 | 0.94 |
| 5.85 | 1.04 | 0.92 | 0.84 | 0.89 | 1.07 | 1.11 | 1.00 | 1.08 | 1.10 | 1.05 |
| 5.95 | 0.99 | 0.94 | 0.88 | 0.87 | 1.06 | 1.14 | 1.03 | 0.98 | 1.04 | 1.32 |

At 2160 K:

| r (Å) | O–O | O–V | O–Nb | O–Sn | V–V | V–Nb | V–Sn | Nb–Nb | Nb–Sn | Sn–Sn |
| --- | --- | --- | --- | --- | --- | --- | --- | --- | --- | --- |
| 1.15 | 0.01 | 0 | 0 | 0 | 0 | 0 | 0 | 0 | 0 | 0 |
| 1.25 | 0.01 | 0 | 0 | 0 | 0 | 0 | 0 | 0 | 0 | 0 |
| 1.35 | 0 | 0 | 0 | 0 | 0 | 0 | 0 | 0 | 0 | 0 |
| 1.45 | 0 | 0.32 | 0 | 0 | 0 | 0 | 0 | 0 | 0 | 0 |
| 1.55 | 0 | 3.47 | 0.09 | 0 | 0 | 0 | 0 | 0 | 0 | 0 |
| 1.65 | 0 | 6.75 | 1.56 | 0 | 0 | 0 | 0 | 0 | 0 | 0 |
| 1.75 | 0 | 6.71 | 4.56 | 0.20 | 0 | 0 | 0 | 0 | 0 | 0 |
| 1.85 | 0 | 4.76 | 6.33 | 1.21 | 0 | 0 | 0 | 0 | 0 | 0 |
| 1.95 | 0 | 2.61 | 5.51 | 2.52 | 0 | 0 | 0 | 0 | 0 | 0 |
| 2.05 | 0.02 | 1.28 | 3.44 | 2.95 | 0 | 0 | 0 | 0 | 0 | 0 |
| 2.15 | 0.09 | 0.67 | 2.00 | 2.49 | 0 | 0 | 0 | 0 | 0 | 0 |
| 2.25 | 0.25 | 0.36 | 1.15 | 1.80 | 0 | 0 | 0 | 0 | 0 | 0 |
| 2.35 | 0.59 | 0.23 | 0.68 | 1.34 | 0 | 0 | 0 | 0 | 0 | 0 |
| 2.45 | 1.10 | 0.18 | 0.46 | 1.08 | 0.01 | 0 | 0 | 0 | 0 | 0 |
| 2.55 | 1.67 | 0.15 | 0.33 | 0.85 | 0.06 | 0.01 | 0 | 0 | 0 | 0 |
| 2.65 | 2.14 | 0.15 | 0.28 | 0.75 | 0.17 | 0.04 | 0.03 | 0.02 | 0 | 0 |
| 2.75 | 2.31 | 0.19 | 0.25 | 0.67 | 0.30 | 0.18 | 0.11 | 0 | 0.01 | 0 |
| 2.85 | 2.27 | 0.22 | 0.23 | 0.66 | 0.61 | 0.41 | 0.24 | 0.13 | 0.04 | 0.10 |
| 2.95 | 2.01 | 0.28 | 0.26 | 0.66 | 0.79 | 0.68 | 0.50 | 0.38 | 0.17 | 0.15 |
| 3.05 | 1.70 | 0.36 | 0.27 | 0.68 | 1.17 | 0.88 | 0.77 | 0.56 | 0.43 | 0.28 |
| 3.15 | 1.38 | 0.45 | 0.34 | 0.63 | 1.50 | 1.29 | 1.06 | 0.90 | 0.47 | 0.35 |
| 3.25 | 1.12 | 0.54 | 0.42 | 0.73 | 1.90 | 1.59 | 1.39 | 1.20 | 1.09 | 0.66 |
| 3.35 | 0.96 | 0.65 | 0.52 | 0.66 | 2.10 | 2.04 | 1.67 | 1.45 | 1.28 | 1.04 |
| 3.45 | 0.83 | 0.76 | 0.59 | 0.71 | 2.06 | 2.50 | 1.98 | 1.64 | 1.88 | 0.98 |
| 3.55 | 0.76 | 0.86 | 0.68 | 0.77 | 1.74 | 2.70 | 2.25 | 2.41 | 1.92 | 1.31 |
| 3.65 | 0.72 | 0.97 | 0.82 | 0.80 | 1.20 | 2.44 | 2.17 | 2.26 | 2.19 | 1.10 |
| 3.75 | 0.70 | 1.06 | 0.92 | 0.87 | 0.79 | 1.83 | 1.87 | 2.51 | 2.12 | 1.26 |
| 3.85 | 0.71 | 1.15 | 1.00 | 0.93 | 0.61 | 1.18 | 1.58 | 2.21 | 2.11 | 1.14 |
| 3.95 | 0.71 | 1.22 | 1.15 | 0.95 | 0.54 | 0.83 | 1.32 | 1.50 | 1.69 | 0.78 |
| 4.05 | 0.72 | 1.27 | 1.25 | 1.03 | 0.55 | 0.63 | 1.05 | 0.86 | 1.21 | 0.87 |
| 4.15 | 0.72 | 1.35 | 1.28 | 1.06 | 0.62 | 0.62 | 1.09 | 0.58 | 1.15 | 1.13 |
| 4.25 | 0.74 | 1.39 | 1.41 | 1.16 | 0.67 | 0.57 | 1.02 | 0.52 | 0.95 | 1.20 |
| 4.35 | 0.77 | 1.38 | 1.42 | 1.20 | 0.76 | 0.63 | 0.90 | 0.53 | 0.91 | 0.83 |
| 4.45 | 0.82 | 1.34 | 1.44 | 1.25 | 0.83 | 0.64 | 0.84 | 0.45 | 0.72 | 0.70 |
| 4.55 | 0.87 | 1.27 | 1.42 | 1.27 | 0.91 | 0.71 | 0.77 | 0.44 | 0.87 | 0.83 |
| 4.65 | 0.93 | 1.20 | 1.37 | 1.31 | 0.88 | 0.76 | 0.85 | 0.48 | 0.83 | 0.82 |
| 4.75 | 0.99 | 1.11 | 1.28 | 1.24 | 0.96 | 0.82 | 0.90 | 0.75 | 0.86 | 0.77 |
| 4.85 | 1.05 | 1.01 | 1.20 | 1.22 | 1.03 | 0.87 | 0.84 | 0.82 | 0.96 | 0.77 |
| 4.95 | 1.10 | 0.94 | 1.07 | 1.15 | 1.07 | 0.98 | 0.86 | 0.69 | 0.79 | 0.71 |
| 5.05 | 1.14 | 0.87 | 0.97 | 1.08 | 1.03 | 0.99 | 0.94 | 0.69 | 0.77 | 0.82 |
| 5.15 | 1.18 | 0.84 | 0.91 | 1.08 | 1.08 | 1.01 | 0.94 | 0.83 | 0.94 | 0.59 |
| 5.25 | 1.21 | 0.84 | 0.85 | 0.97 | 1.10 | 0.97 | 0.94 | 0.85 | 0.92 | 0.79 |
| 5.35 | 1.19 | 0.84 | 0.81 | 1.01 | 1.10 | 1.04 | 0.91 | 0.85 | 1.01 | 0.95 |
| 5.45 | 1.18 | 0.83 | 0.83 | 0.95 | 1.11 | 1.08 | 0.96 | 1.08 | 1.02 | 0.87 |
| 5.55 | 1.15 | 0.86 | 0.81 | 0.92 | 1.12 | 1.11 | 1.02 | 1.06 | 1.05 | 0.93 |
| 5.65 | 1.12 | 0.88 | 0.82 | 0.90 | 1.07 | 1.14 | 1.02 | 1.08 | 0.97 | 0.88 |
| 5.75 | 1.07 | 0.89 | 0.84 | 0.90 | 1.09 | 1.16 | 1.03 | 1.18 | 1.06 | 0.77 |
| 5.85 | 1.04 | 0.93 | 0.86 | 0.90 | 1.06 | 1.13 | 1.10 | 1.09 | 1.20 | 0.99 |
| 5.95 | 1.00 | 0.95 | 0.87 | 0.89 | 1.06 | 1.10 | 1.09 | 1.07 | 1.19 | 0.69 |

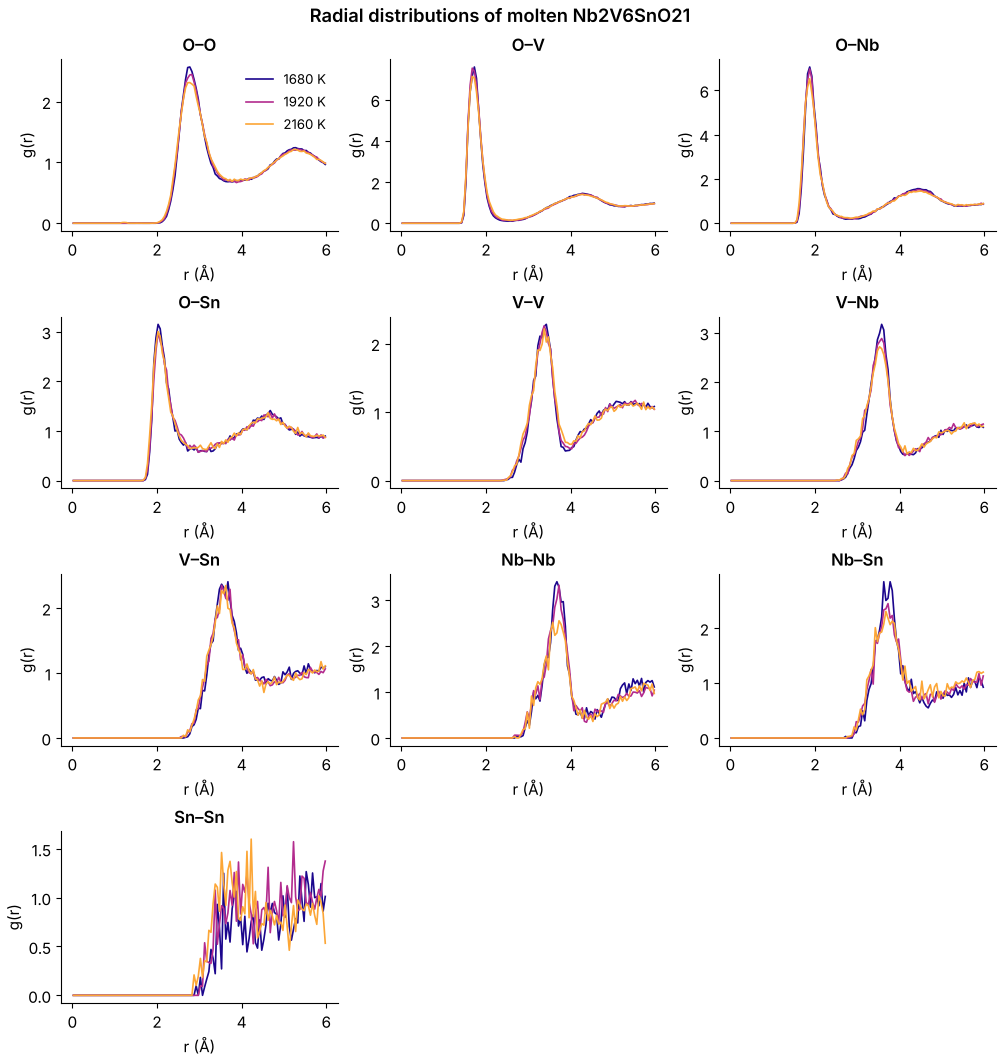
The radial distribution of each pair of elements in molten Nb2V6SnO21, at 1680, 1920 and 2160 K.

The number of neighbours is the integral of 4πr²ρ g(r) out to the minimum after the first peak, on the finer steps. A peak under 0.8 doesn't count, and a pair is left out unless g(r), smoothed, then falls to under 1 and under 0.6 of the peak within the range gathered.

| T (K) | Pair | Peak (Å) | Height | Minimum (Å) | Of the second round the first | Of the first round the second |
| --- | --- | --- | --- | --- | --- | --- |
| 1680 | O–O | 2.78 | 2.6 | 3.75 | 8.75 | 8.75 |
| 1920 | O–O | 2.83 | 2.4 | 3.90 | 9.21 | 9.21 |
| 2160 | O–O | 2.78 | 2.3 | 3.80 | 8.84 | 8.84 |
| 1680 | O–V | 1.73 | 7.6 | 2.55 | 1.20 | 4.21 |
| 1920 | O–V | 1.68 | 7.5 | 2.65 | 1.21 | 4.24 |
| 2160 | O–V | 1.68 | 7.1 | 2.60 | 1.22 | 4.26 |
| 1680 | O–Nb | 1.88 | 7.1 | 2.80 | 0.49 | 5.19 |
| 1920 | O–Nb | 1.88 | 7.0 | 2.90 | 0.49 | 5.15 |
| 2160 | O–Nb | 1.88 | 6.5 | 2.85 | 0.48 | 5.05 |
| 1680 | O–Sn | 2.02 | 3.1 | 3.10 | 0.22 | 4.64 |
| 1920 | O–Sn | 2.02 | 3.0 | 3.10 | 0.22 | 4.53 |
| 2160 | O–Sn | 2.02 | 3.0 | 3.15 | 0.23 | 4.74 |
| 1680 | V–V | 3.43 | 2.3 | 3.95 | 2.32 | 2.32 |
| 1920 | V–V | 3.38 | 2.3 | 4.00 | 2.33 | 2.33 |
| 2160 | V–V | 3.38 | 2.2 | 4.00 | 2.44 | 2.44 |
| 1680 | V–Nb | 3.58 | 3.2 | 4.20 | 1.18 | 3.53 |
| 1920 | V–Nb | 3.58 | 2.9 | 4.25 | 1.14 | 3.42 |
| 2160 | V–Nb | 3.53 | 2.7 | 4.25 | 1.16 | 3.47 |
| 1680 | V–Sn | 3.68 | 2.4 | 4.90 | 0.91 | 5.45 |
| 1920 | V–Sn | 3.53 | 2.4 | 4.75 | 0.79 | 4.75 |
| 2160 | V–Sn | 3.62 | 2.3 | 4.55 | 0.71 | 4.23 |
| 1680 | Nb–Nb | 3.68 | 3.4 | 4.30 | 1.31 | 1.31 |
| 1920 | Nb–Nb | 3.73 | 3.3 | 4.40 | 1.30 | 1.30 |
| 2160 | Nb–Nb | 3.73 | 2.6 | 4.50 | 1.26 | 1.26 |
| 1680 | Nb–Sn | 3.62 | 2.8 | 4.70 | 0.76 | 1.53 |
| 1920 | Nb–Sn | 3.73 | 2.4 | 4.70 | 0.72 | 1.43 |
| 2160 | Nb–Sn | 3.68 | 2.3 | 5.05 | 0.91 | 1.83 |

## Diffusion

The mean squared displacement of O, in Å²:

| Time (ps) | 1680 K | 1920 K | 2160 K |
| --- | --- | --- | --- |
| 0.1 | 0.55 | 0.66 | 0.74 |
| 0.2 | 0.99 | 1.22 | 1.37 |
| 0.3 | 1.33 | 1.69 | 1.93 |
| 0.4 | 1.60 | 2.09 | 2.42 |
| 0.7 | 2.21 | 3.08 | 3.67 |
| 1.2 | 2.97 | 4.43 | 5.43 |
| 1.9 | 3.94 | 6.19 | 7.66 |
| 3.1 | 5.54 | 9.04 | 11.43 |
| 5.0 | 8.03 | 13.36 | 17.08 |
| 7.5 | 11.18 | 18.82 | 24.41 |
| 10.0 | 14.17 | 24.30 | 31.87 |
| 12.5 | 17.06 | 29.73 | 39.52 |
| 15.0 | 20.06 | 34.62 | 47.08 |
| 17.5 | 23.31 | 39.76 | 54.45 |
| 20.0 | 25.95 | 45.20 | 62.69 |

The mean squared displacement of V, in Å²:

| Time (ps) | 1680 K | 1920 K | 2160 K |
| --- | --- | --- | --- |
| 0.1 | 0.25 | 0.30 | 0.34 |
| 0.2 | 0.53 | 0.65 | 0.75 |
| 0.3 | 0.77 | 0.98 | 1.14 |
| 0.4 | 0.96 | 1.27 | 1.49 |
| 0.7 | 1.39 | 1.98 | 2.39 |
| 1.2 | 1.93 | 2.94 | 3.65 |
| 1.9 | 2.60 | 4.23 | 5.26 |
| 3.1 | 3.72 | 6.40 | 8.06 |
| 5.0 | 5.51 | 9.76 | 12.39 |
| 7.5 | 7.86 | 14.06 | 18.12 |
| 10.0 | 10.06 | 18.55 | 23.86 |
| 12.5 | 12.21 | 22.79 | 29.85 |
| 15.0 | 14.42 | 26.72 | 35.70 |
| 17.5 | 16.99 | 31.01 | 41.47 |
| 20.0 | 18.75 | 35.28 | 47.99 |

The mean squared displacement of Nb, in Å²:

| Time (ps) | 1680 K | 1920 K | 2160 K |
| --- | --- | --- | --- |
| 0.1 | 0.19 | 0.23 | 0.26 |
| 0.2 | 0.42 | 0.52 | 0.61 |
| 0.3 | 0.62 | 0.79 | 0.95 |
| 0.4 | 0.79 | 1.04 | 1.26 |
| 0.7 | 1.15 | 1.66 | 2.05 |
| 1.2 | 1.58 | 2.53 | 3.17 |
| 1.9 | 2.15 | 3.69 | 4.59 |
| 3.1 | 3.16 | 5.60 | 7.00 |
| 5.0 | 4.69 | 8.46 | 10.51 |
| 7.5 | 6.49 | 12.28 | 15.25 |
| 10.0 | 8.42 | 16.30 | 20.40 |
| 12.5 | 10.19 | 19.75 | 25.78 |
| 15.0 | 11.95 | 23.41 | 30.59 |
| 17.5 | 13.82 | 26.39 | 35.53 |
| 20.0 | 15.00 | 31.80 | 41.91 |

The mean squared displacement of Sn, in Å²:

| Time (ps) | 1680 K | 1920 K | 2160 K |
| --- | --- | --- | --- |
| 0.1 | 0.26 | 0.29 | 0.33 |
| 0.2 | 0.70 | 0.82 | 0.94 |
| 0.3 | 1.12 | 1.35 | 1.57 |
| 0.4 | 1.48 | 1.85 | 2.16 |
| 0.7 | 2.33 | 3.06 | 3.70 |
| 1.2 | 3.33 | 4.69 | 5.93 |
| 1.9 | 4.56 | 6.78 | 8.79 |
| 3.1 | 6.68 | 10.39 | 13.41 |
| 5.0 | 9.46 | 15.97 | 20.46 |
| 7.5 | 12.78 | 22.65 | 29.96 |
| 10.0 | 15.28 | 30.43 | 38.77 |
| 12.5 | 18.50 | 37.32 | 48.59 |
| 15.0 | 21.36 | 44.62 | 59.45 |
| 17.5 | 25.18 | 51.37 | 68.08 |
| 20.0 | 27.25 | 57.02 | 77.23 |

D is a sixth of the slope between a tenth and four tenths of the run, with an error from resampling the atoms. The table has it in 10⁻⁵ cm²/s, which is a tenth of an Å²/ps.

| Element | 1680 K | 1920 K | 2160 K |
| --- | --- | --- | --- |
| O | 2.00 ± 0.08 | 3.52 ± 0.14 | 5.05 ± 0.18 |
| V | 1.48 ± 0.08 | 2.82 ± 0.20 | 3.94 ± 0.29 |
| Nb | 1.17 ± 0.12 | 2.51 ± 0.27 | 3.45 ± 0.29 |
| Sn | 2.01 ± 0.32 | 4.64 ± 0.88 | 6.36 ± 0.84 |

## Ionic conductivity

If the ions moved independently with their nominal charges, σ would be Σ N q² D / (V kT), which is 16.02 S/cm when q is in e, D in Å²/ps, V in Å³ and kT in eV. At 1680 K that is 16.02 × (336 × 2² × 0.1997 + 96 × 5² × 0.1484 + 32 × 5² × 0.1170 + 16 × 2² × 0.2006)/(8449 × 0.1448) = 9.58 S/cm. Ions that are bound in a complex move together and carry less. So the second value uses the growth of the squared total dipole, Σ q r, between 1 and 3 ps, in the place of 6 t Σ N q² D. Its error is from five blocks.

| T (K) | Independent (S/cm) | Dipole's growth over 6 t V (e²/Å ps) | Together (S/cm) |
| --- | --- | --- | --- |
| 1680 | 9.58 ± 0.33 | 1.77e-2 ± 2.12e-3 | 1.96 ± 0.23 |
| 1920 | 15.18 ± 0.62 | 1.85e-2 ± 8.16e-3 | 1.79 ± 0.79 |
| 2160 | 19.21 ± 0.76 | 2.76e-2 ± 8.81e-3 | 2.38 ± 0.76 |

## Viscosity

The viscosity is V/kT times the integral of a shear stress's correlation with itself. Five independent shear stresses were followed, each in two halves of the run, and the error is the standard error of those ten. The table has the integral in mPa s against its upper limit.

| Limit (ps) | 1680 K | 1920 K | 2160 K |
| --- | --- | --- | --- |
| 0.2 | 1.57 ± 0.10 | 1.32 ± 0.06 | 1.18 ± 0.06 |
| 0.4 | 2.04 ± 0.15 | 1.62 ± 0.11 | 1.45 ± 0.10 |
| 0.6 | 2.44 ± 0.21 | 1.75 ± 0.15 | 1.65 ± 0.13 |
| 0.8 | 2.65 ± 0.26 | 1.99 ± 0.18 | 1.78 ± 0.17 |
| 1.0 | 2.73 ± 0.28 | 2.07 ± 0.19 | 1.87 ± 0.23 |
| 1.2 | 2.74 ± 0.33 | 2.14 ± 0.16 | 1.98 ± 0.25 |
| 1.4 | 2.76 ± 0.38 | 2.24 ± 0.22 | 2.06 ± 0.29 |
| 1.6 | 2.72 ± 0.39 | 2.26 ± 0.26 | 2.11 ± 0.29 |
| 1.8 | 2.67 ± 0.41 | 2.31 ± 0.28 | 2.08 ± 0.32 |
| 2.0 | 2.69 ± 0.46 | 2.37 ± 0.31 | 2.05 ± 0.36 |
| 2.2 | 2.72 ± 0.46 | 2.39 ± 0.35 | 2.09 ± 0.35 |
| 2.4 | 2.59 ± 0.49 | 2.51 ± 0.40 | 2.06 ± 0.37 |
| 2.6 | 2.48 ± 0.48 | 2.54 ± 0.43 | 2.06 ± 0.41 |
| 2.8 | 2.38 ± 0.45 | 2.64 ± 0.48 | 2.02 ± 0.40 |
| 3.0 | 2.34 ± 0.45 | 2.67 ± 0.52 | 2.05 ± 0.42 |
| 3.2 | 2.29 ± 0.45 | 2.71 ± 0.55 | 2.04 ± 0.41 |
| 3.4 | 2.36 ± 0.47 | 2.70 ± 0.56 | 2.02 ± 0.42 |
| 3.6 | 2.44 ± 0.44 | 2.72 ± 0.57 | 2.03 ± 0.45 |
| 3.8 | 2.45 ± 0.46 | 2.75 ± 0.60 | 2.07 ± 0.48 |
| 4.0 | 2.26 ± 0.47 | 2.72 ± 0.59 | 2.09 ± 0.49 |

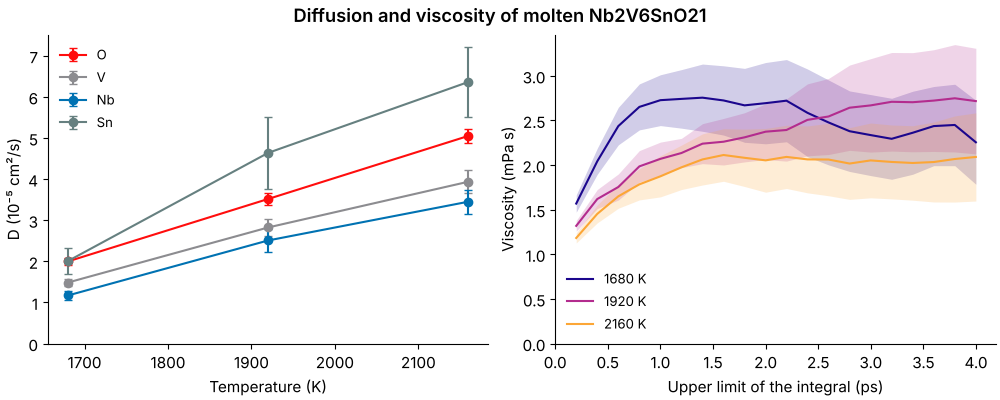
Each element's diffusion coefficient in molten Nb2V6SnO21 against temperature (left), and the Green–Kubo integral of its shear stress with its standard error (right). Its noise grows with the limit, so a viscosity is read from the first stretch that rises by under 15%, if there is one, and leaves out any later drift.

Noise grows with the limit, so the value taken is the mean over the first stretch, from 0.6, 1, 1.4 or 2 ps to twice that, in which the integral rises by under 15%. Half that stretch's change is added to its error in quadrature. Failing such a stretch the last is used, and gives only a lower limit if the rise is larger than the error. At 1680 K it is 2.64 ± 0.31 mPa s, from 0.6 to 1.2 ps. At 1920 K it is 2.23 ± 0.28 mPa s, from 1 to 2 ps. At 2160 K it is 2.03 ± 0.30 mPa s, from 1 to 2 ps.
